# Thermal conductivity of the lattice: Zn3BP3O12, polymorph S1

The DFT runs are in VASP (r²SCAN+rVV10).

The nominal charges in Zn3BP3O12 are Zn +2, B +3, P +5 and O -2.

The phonons here are calculated in the learned interatomic potential that was used for the structure search.

Phonons carry heat in two ways. Each mode travels as a particle until it is scattered, which gives κ = Σ c·v·v·τ/V from its heat capacity c, group velocity v and lifetime τ. Where branches lie closer together than their widths, heat also passes between them like a wave. That second part, the coherence, comes from the terms of the Green–Kubo formula that join two different branches at one wave vector, each weighted by a Lorentzian of their difference in frequency with the sum of their widths. It is negligible in simple crystals, but its share grows with temperature, and it can dominate in large or soft cells. Both need the modes' widths, and so the cubic part of the energy.

## Polymorph S1

The structure (38 atoms in the primitive cell) is at rest in the potential, and its harmonic constants come from a supercell of 3382 atoms.

### How anharmonic it is

Six supercells were drawn at each temperature from the harmonic phonons' own distribution of displacements, with zero-point motion and without modes under 0.3 THz. The measure is the rms of the force that the harmonic constants miss, over the rms of the whole force. The test's supercell is smaller than the phonons', and has harmonic constants of its own. Perturbation theory is taken here to be rough where that passes 0.4.

| T (K) | All atoms | B | O | P | Zn |
| --- | --- | --- | --- | --- | --- |
| 100 | 0.175 | 0.209 | 0.174 | 0.167 | 0.233 |
| 300 | 0.222 | 0.253 | 0.229 | 0.192 | 0.320 |
| 600 | 0.304 | 0.256 | 0.317 | 0.262 | 0.444 |

### Third-order force constants

Each atom of the primitive cell was moved by ±0.03 Å along each axis, together with each atom within 4.89 Å of it, in a supercell of 152 atoms. That took 61,416 supercells. From the force F on a third atom, Φ = −[F(+,+) − F(+,−) − F(−,+) + F(−,−)]/(4h²), where h is the step. The constants were kept for the 37,106 ordered sets of three atoms, the first in the primitive cell, that all lie within that range of one another. They should not depend on the order of the three, and averaging over the orders changed them by 0.26%. They should also sum to zero over any one atom, since moving the whole crystal costs nothing. The cut-off breaks that rule slightly, and restoring it changed them by 0.46%.

### Widths

A mode decays into two others, or merges with one, at a rate given by the golden rule, and its width is that rate over 2π. The sum runs over a mesh of 120 wave vectors, of which 44 are distinct, with tetrahedra for the conservation of energy. Natural isotopes add a width that doesn't depend on temperature. Widths here are full widths in THz, and a lifetime is τ = 1/(2π × width). These are the optical modes at Γ. The rule fails for a mode that is wider than its frequency, and overstates the isotopes' width in a flat branch. No separate long-range electric term is added to the phonons, so the splitting of longitudinal from transverse optical modes is missing at Γ and rough near it.

| Mode | THz | Width at 100 K | 300 K | 600 K | From isotopes | Lifetime at 300 K (ps) |
| --- | --- | --- | --- | --- | --- | --- |
| 4 | 1.89 | 0.0205 | 0.0813 | 0.1700 | 0.0004 | 1.95 |
| 5 | 1.95 | 0.0224 | 0.0894 | 0.1864 | 0.0004 | 1.77 |
| 6 | 2.57 | 0.0154 | 0.0643 | 0.1354 | 0.0010 | 2.44 |
| 7 | 2.65 | 0.0276 | 0.1061 | 0.2213 | 0.0009 | 1.49 |
| 8 | 2.69 | 0.0176 | 0.0742 | 0.1562 | 0.0005 | 2.13 |
| 9 | 3.00 | 0.0185 | 0.0751 | 0.1575 | 0.0010 | 2.09 |
| 10 | 3.47 | 0.0298 | 0.1144 | 0.2384 | 0.0012 | 1.38 |
| 11 | 3.50 | 0.0357 | 0.1357 | 0.2825 | 0.0018 | 1.16 |
| 12 | 3.57 | 0.0257 | 0.1099 | 0.2328 | 0.0010 | 1.43 |
| 13 | 3.77 | 0.0183 | 0.0760 | 0.1614 | 0.0029 | 2.02 |
| 14 | 3.80 | 0.0301 | 0.1223 | 0.2581 | 0.0021 | 1.28 |
| 15 | 3.96 | 0.0329 | 0.1308 | 0.2730 | 0.0010 | 1.21 |
| 16 | 4.13 | 0.0290 | 0.1110 | 0.2324 | 0.0004 | 1.43 |
| 17 | 4.14 | 0.0279 | 0.1139 | 0.2392 | 0.0005 | 1.39 |
| 18 | 4.36 | 0.0328 | 0.1226 | 0.2569 | 0.0012 | 1.29 |
| 19 | 4.41 | 0.0273 | 0.1093 | 0.2304 | 0.0013 | 1.44 |
| 20 | 4.66 | 0.0372 | 0.1441 | 0.3023 | 0.0029 | 1.08 |
| 21 | 4.81 | 0.0295 | 0.1294 | 0.2777 | 0.0017 | 1.21 |
| 22 | 5.10 | 0.0383 | 0.1370 | 0.2863 | 0.0021 | 1.14 |
| 23 | 5.17 | 0.0346 | 0.1442 | 0.3058 | 0.0048 | 1.07 |
| 24 | 5.29 | 0.0455 | 0.1772 | 0.3718 | 0.0018 | 0.889 |
| 25 | 5.32 | 0.0415 | 0.1661 | 0.3520 | 0.0054 | 0.928 |
| 26 | 5.59 | 0.0534 | 0.1895 | 0.3934 | 0.0039 | 0.823 |
| 27 | 5.64 | 0.0334 | 0.1215 | 0.2552 | 0.0005 | 1.31 |
| 28 | 5.75 | 0.0444 | 0.1662 | 0.3471 | 0.0009 | 0.952 |
| 29 | 5.77 | 0.0391 | 0.1432 | 0.3000 | 0.0007 | 1.11 |
| 30 | 6.34 | 0.0842 | 0.2590 | 0.5266 | 0.0045 | 0.604 |
| 31 | 6.36 | 0.0732 | 0.2647 | 0.5559 | 0.0005 | 0.600 |
| 32 | 6.42 | 0.0729 | 0.2390 | 0.4942 | 0.0006 | 0.664 |
| 33 | 6.72 | 0.0850 | 0.2679 | 0.5479 | 0.0002 | 0.594 |
| 34 | 7.10 | 0.0585 | 0.2105 | 0.4409 | 0.0017 | 0.750 |
| 35 | 7.33 | 0.0744 | 0.2656 | 0.5559 | 0.0021 | 0.595 |
| 36 | 7.50 | 0.0743 | 0.2573 | 0.5412 | 0.0030 | 0.611 |
| 37 | 7.73 | 0.0693 | 0.2436 | 0.5137 | 0.0015 | 0.649 |
| 38 | 7.83 | 0.0821 | 0.2578 | 0.5313 | 0.0055 | 0.605 |
| 39 | 7.97 | 0.0964 | 0.2970 | 0.6066 | 0.0010 | 0.534 |
| 40 | 8.16 | 0.1288 | 0.3888 | 0.7917 | 0.0038 | 0.405 |
| 41 | 8.60 | 0.1827 | 0.5224 | 1.0616 | 0.0001 | 0.305 |
| 42 | 8.72 | 0.0737 | 0.2503 | 0.5199 | 0.0004 | 0.635 |
| 43 | 9.19 | 0.1289 | 0.3981 | 0.8249 | 0.0015 | 0.398 |
| 44 | 9.26 | 0.1111 | 0.3220 | 0.6570 | 0.0015 | 0.492 |
| 45 | 9.43 | 0.1078 | 0.3375 | 0.6993 | 0.0010 | 0.470 |
| 46 | 10.01 | 0.1504 | 0.4046 | 0.8166 | 0.0007 | 0.393 |
| 47 | 10.12 | 0.1163 | 0.3142 | 0.6348 | 0.0016 | 0.504 |
| 48 | 10.40 | 0.0946 | 0.2802 | 0.5796 | 0.0024 | 0.563 |
| 49 | 10.77 | 0.0967 | 0.2866 | 0.5934 | 0.0006 | 0.554 |
| 50 | 11.19 | 0.1100 | 0.3086 | 0.6366 | 0.0000 | 0.516 |
| 51 | 11.52 | 0.1182 | 0.3255 | 0.6660 | 0.0020 | 0.486 |
| 52 | 11.82 | 0.1041 | 0.2887 | 0.5917 | 0.0006 | 0.550 |
| 53 | 11.95 | 0.1449 | 0.3959 | 0.8094 | 0.0024 | 0.400 |
| 54 | 12.28 | 0.1104 | 0.3157 | 0.6612 | 0.0003 | 0.504 |
| 55 | 12.80 | 0.1234 | 0.3109 | 0.6265 | 0.0019 | 0.509 |
| 56 | 13.34 | 0.0977 | 0.2444 | 0.4949 | 0.0000 | 0.651 |
| 57 | 13.64 | 0.1534 | 0.3614 | 0.7214 | 0.0061 | 0.433 |
| 58 | 13.70 | 0.1502 | 0.3637 | 0.7252 | 0.0041 | 0.433 |
| 59 | 13.98 | 0.1034 | 0.2464 | 0.4923 | 0.0014 | 0.642 |
| 60 | 14.12 | 0.0991 | 0.2438 | 0.4907 | 0.0006 | 0.651 |
| 61 | 14.36 | 0.1213 | 0.2753 | 0.5433 | 0.0023 | 0.573 |
| 62 | 14.60 | 0.1161 | 0.2654 | 0.5294 | 0.0035 | 0.592 |
| 63 | 14.66 | 0.1029 | 0.2512 | 0.5110 | 0.0034 | 0.625 |
| 64 | 14.72 | 0.1122 | 0.2661 | 0.5375 | 0.0040 | 0.589 |
| 65 | 15.12 | 0.1309 | 0.2866 | 0.5647 | 0.0017 | 0.552 |
| 66 | 15.19 | 0.0647 | 0.1615 | 0.3281 | 0.0098 | 0.929 |
| 67 | 15.30 | 0.1596 | 0.3331 | 0.6458 | 0.0012 | 0.476 |
| 68 | 16.03 | 0.0693 | 0.1575 | 0.3107 | 0.0031 | 0.991 |
| 69 | 16.04 | 0.0844 | 0.1941 | 0.3868 | 0.0009 | 0.816 |
| 70 | 17.02 | 0.0981 | 0.2079 | 0.4105 | 0.0028 | 0.755 |
| 71 | 17.11 | 0.1321 | 0.2724 | 0.5263 | 0.0015 | 0.581 |
| 72 | 17.27 | 0.1554 | 0.3047 | 0.5846 | 0.0008 | 0.521 |
| 73 | 17.76 | 0.1035 | 0.2150 | 0.4163 | 0.0024 | 0.732 |
| 74 | 18.22 | 0.1113 | 0.2244 | 0.4377 | 0.0087 | 0.683 |
| 75 | 18.35 | 0.1086 | 0.2060 | 0.3919 | 0.0000 | 0.773 |
| 76 | 18.82 | 0.2278 | 0.4153 | 0.7889 | 0.0004 | 0.383 |
| 77 | 18.83 | 0.1046 | 0.2021 | 0.3893 | 0.0000 | 0.788 |
| 78 | 18.97 | 0.2086 | 0.3799 | 0.7249 | 0.0076 | 0.411 |
| 79 | 19.64 | 0.1853 | 0.3344 | 0.6296 | 0.0253 | 0.442 |
| 80 | 19.66 | 0.1131 | 0.2248 | 0.4413 | 0.0258 | 0.635 |
| 81 | 20.02 | 0.2498 | 0.4412 | 0.8469 | 0.0139 | 0.350 |
| 82 | 20.09 | 0.1361 | 0.2644 | 0.5282 | 0.0021 | 0.597 |
| 83 | 20.74 | 0.1040 | 0.2112 | 0.4176 | 0.0000 | 0.754 |
| 84 | 21.25 | 0.0986 | 0.2375 | 0.4881 | 0.0103 | 0.642 |
| 85 | 25.57 | 0.1592 | 0.3113 | 0.5989 | 0.0000 | 0.511 |
| 86 | 26.00 | 0.1577 | 0.2940 | 0.5620 | 1.0376 | 0.120 |
| 87 | 27.11 | 0.1416 | 0.2719 | 0.5229 | 0.0032 | 0.579 |
| 88 | 27.13 | 0.1099 | 0.2104 | 0.4049 | 0.0453 | 0.622 |
| 89 | 28.03 | 0.0541 | 0.1345 | 0.2836 | 0.0000 | 1.18 |
| 90 | 28.41 | 0.0868 | 0.2200 | 0.4526 | 0.1912 | 0.387 |
| 91 | 29.21 | 0.1034 | 0.2234 | 0.4382 | 0.0000 | 0.712 |
| 92 | 30.08 | 0.1176 | 0.2032 | 0.3684 | 0.0167 | 0.724 |
| 93 | 30.24 | 0.1091 | 0.1859 | 0.3363 | 0.0000 | 0.856 |
| 94 | 30.27 | 0.1266 | 0.2250 | 0.4157 | 0.2005 | 0.374 |
| 95 | 30.70 | 0.0819 | 0.1738 | 0.3352 | 0.0146 | 0.845 |
| 96 | 30.80 | 0.1160 | 0.2074 | 0.3807 | 0.0076 | 0.740 |
| 97 | 31.17 | 0.1053 | 0.2088 | 0.3940 | 0.0132 | 0.717 |
| 98 | 31.63 | 0.1566 | 0.2741 | 0.5009 | 0.0078 | 0.565 |
| 99 | 31.67 | 0.1229 | 0.2556 | 0.4872 | 0.1669 | 0.377 |
| 100 | 32.49 | 0.2409 | 0.5744 | 1.1224 | 0.0049 | 0.275 |
| 101 | 32.60 | 0.2184 | 0.3914 | 0.7089 | 0.0000 | 0.407 |
| 102 | 32.96 | 0.1395 | 0.2556 | 0.4644 | 0.0220 | 0.573 |
| 103 | 33.36 | 0.1421 | 0.2991 | 0.5620 | 0.2159 | 0.309 |
| 104 | 33.47 | 0.1714 | 0.3138 | 0.5726 | 0.1156 | 0.371 |
| 105 | 33.74 | 0.1805 | 0.3276 | 0.5955 | 0.0159 | 0.463 |
| 106 | 34.59 | 0.2656 | 0.4456 | 0.7756 | 0.1094 | 0.287 |
| 107 | 34.60 | 0.3588 | 0.7184 | 1.3141 | 0.0160 | 0.217 |
| 108 | 34.78 | 0.1282 | 0.2276 | 0.4045 | 0.1166 | 0.462 |
| 109 | 34.85 | 0.3017 | 0.5567 | 0.9941 | 0.0084 | 0.282 |
| 110 | 36.01 | 0.2287 | 0.4158 | 0.7386 | 0.0337 | 0.354 |
| 111 | 36.94 | 0.1978 | 0.3592 | 0.6356 | 0.0000 | 0.443 |
| 112 | 37.71 | 0.1736 | 0.2806 | 0.4767 | 0.0057 | 0.556 |
| 113 | 37.99 | 0.2083 | 0.2938 | 0.4737 | 0.0000 | 0.542 |
| 114 | 38.15 | 0.1740 | 0.2532 | 0.4129 | 0.0555 | 0.516 |

Over the whole mesh at 300 K, with the branches numbered by frequency and the means weighted by heat capacity:

| Branch | Mean THz | Heat capacity (kJ/(m³ K)) | Mean speed (km/s) | Mean width (THz) | Particle conductivity (mW/(m K)) |
| --- | --- | --- | --- | --- | --- |
| 1 | 1.33 | 32.0 | 1.835 | 0.0461 | 372.5 |
| 2 | 1.58 | 31.9 | 1.398 | 0.0394 | 338.5 |
| 3 | 1.87 | 31.8 | 1.200 | 0.0462 | 225.0 |
| 4 | 2.08 | 32.1 | 0.789 | 0.0520 | 41.3 |
| 5 | 2.28 | 32.0 | 0.829 | 0.0595 | 27.3 |
| 6 | 2.45 | 31.9 | 0.930 | 0.0622 | 30.8 |
| 7 | 2.62 | 31.9 | 0.782 | 0.0661 | 20.4 |
| 8 | 2.76 | 31.8 | 0.728 | 0.0728 | 16.4 |
| 9 | 2.96 | 31.8 | 0.664 | 0.0744 | 14.3 |
| 10 | 3.21 | 31.6 | 0.777 | 0.0845 | 16.8 |
| 11 | 3.38 | 31.6 | 0.674 | 0.0958 | 9.6 |
| 12 | 3.54 | 31.5 | 0.585 | 0.0990 | 7.1 |
| 13 | 3.65 | 31.4 | 0.470 | 0.1016 | 4.9 |
| 14 | 3.78 | 31.4 | 0.519 | 0.1044 | 6.2 |
| 15 | 3.92 | 31.3 | 0.649 | 0.1090 | 8.1 |
| 16 | 4.07 | 31.2 | 0.596 | 0.1106 | 7.1 |
| 17 | 4.24 | 31.1 | 0.595 | 0.1203 | 5.9 |
| 18 | 4.36 | 31.1 | 0.596 | 0.1201 | 5.9 |
| 19 | 4.54 | 31.0 | 0.717 | 0.1293 | 9.4 |
| 20 | 4.68 | 30.9 | 0.563 | 0.1350 | 4.6 |
| 21 | 4.86 | 30.8 | 0.598 | 0.1375 | 5.9 |
| 22 | 4.98 | 30.7 | 0.555 | 0.1409 | 4.5 |
| 23 | 5.14 | 30.6 | 0.535 | 0.1417 | 4.2 |
| 24 | 5.28 | 30.5 | 0.530 | 0.1540 | 3.6 |
| 25 | 5.39 | 30.4 | 0.362 | 0.1571 | 1.8 |
| 26 | 5.55 | 30.3 | 0.442 | 0.1592 | 2.5 |
| 27 | 5.75 | 30.2 | 0.532 | 0.1604 | 3.9 |
| 28 | 5.90 | 30.1 | 0.497 | 0.1847 | 2.6 |
| 29 | 6.12 | 29.9 | 0.525 | 0.2004 | 3.0 |
| 30 | 6.29 | 29.8 | 0.359 | 0.2155 | 1.3 |
| 31 | 6.48 | 29.6 | 0.459 | 0.2141 | 2.1 |
| 32 | 6.61 | 29.5 | 0.410 | 0.2365 | 1.5 |
| 33 | 6.84 | 29.3 | 0.402 | 0.2497 | 1.4 |
| 34 | 7.09 | 29.1 | 0.545 | 0.2504 | 2.3 |
| 35 | 7.30 | 28.9 | 0.379 | 0.2497 | 1.1 |
| 36 | 7.46 | 28.8 | 0.508 | 0.2493 | 1.9 |
| 37 | 7.71 | 28.5 | 0.530 | 0.2911 | 1.9 |
| 38 | 7.85 | 28.4 | 0.514 | 0.3128 | 1.7 |
| 39 | 8.03 | 28.3 | 0.423 | 0.3350 | 1.0 |
| 40 | 8.15 | 28.1 | 0.354 | 0.3352 | 0.7 |
| 41 | 8.79 | 27.5 | 0.583 | 0.3455 | 2.0 |
| 42 | 9.06 | 27.2 | 0.616 | 0.2891 | 2.4 |
| 43 | 9.26 | 27.0 | 0.632 | 0.3447 | 2.5 |
| 44 | 9.39 | 26.9 | 0.393 | 0.3362 | 0.9 |
| 45 | 9.60 | 26.7 | 0.397 | 0.3310 | 0.8 |
| 46 | 9.82 | 26.4 | 0.881 | 0.3297 | 4.6 |
| 47 | 10.13 | 26.1 | 0.564 | 0.3368 | 1.6 |
| 48 | 10.37 | 25.9 | 0.500 | 0.2971 | 1.4 |
| 49 | 10.63 | 25.6 | 0.855 | 0.3067 | 4.0 |
| 50 | 11.00 | 25.1 | 0.760 | 0.3176 | 3.4 |
| 51 | 11.42 | 24.7 | 0.696 | 0.3249 | 3.4 |
| 52 | 11.57 | 24.5 | 0.305 | 0.3253 | 0.6 |
| 53 | 12.05 | 24.0 | 0.379 | 0.3736 | 0.6 |
| 54 | 12.21 | 23.8 | 0.281 | 0.3696 | 0.3 |
| 55 | 12.75 | 23.1 | 0.305 | 0.2915 | 0.5 |
| 56 | 13.06 | 22.8 | 0.658 | 0.2813 | 2.3 |
| 57 | 13.56 | 22.2 | 0.355 | 0.3272 | 0.5 |
| 58 | 13.64 | 22.1 | 0.365 | 0.3547 | 0.5 |
| 59 | 14.04 | 21.6 | 0.372 | 0.2496 | 0.9 |
| 60 | 14.18 | 21.4 | 0.287 | 0.2449 | 0.5 |
| 61 | 14.38 | 21.2 | 0.398 | 0.2542 | 0.8 |
| 62 | 14.55 | 21.0 | 0.317 | 0.2493 | 0.6 |
| 63 | 14.70 | 20.8 | 0.330 | 0.2614 | 0.7 |
| 64 | 14.76 | 20.7 | 0.310 | 0.2774 | 0.5 |
| 65 | 15.15 | 20.3 | 0.344 | 0.2199 | 0.9 |
| 66 | 15.35 | 20.0 | 0.509 | 0.2741 | 1.2 |
| 67 | 15.55 | 19.8 | 0.506 | 0.2736 | 1.3 |
| 68 | 15.92 | 19.3 | 0.612 | 0.2006 | 2.4 |
| 69 | 16.38 | 18.8 | 1.023 | 0.2142 | 6.9 |
| 70 | 16.91 | 18.2 | 0.625 | 0.2587 | 1.8 |
| 71 | 17.23 | 17.8 | 0.751 | 0.2478 | 2.9 |
| 72 | 17.49 | 17.5 | 0.508 | 0.2661 | 1.1 |
| 73 | 17.85 | 17.1 | 0.428 | 0.2024 | 1.1 |
| 74 | 18.16 | 16.7 | 0.424 | 0.2051 | 1.1 |
| 75 | 18.53 | 16.3 | 0.352 | 0.2848 | 0.5 |
| 76 | 18.69 | 16.1 | 0.397 | 0.2937 | 0.6 |
| 77 | 18.95 | 15.8 | 0.256 | 0.3500 | 0.2 |
| 78 | 19.09 | 15.7 | 0.538 | 0.3065 | 1.2 |
| 79 | 19.65 | 15.1 | 0.165 | 0.2854 | 0.1 |
| 80 | 19.73 | 15.0 | 0.191 | 0.2448 | 0.2 |
| 81 | 20.00 | 14.7 | 0.373 | 0.3601 | 0.4 |
| 82 | 20.24 | 14.4 | 0.620 | 0.3160 | 1.6 |
| 83 | 20.98 | 13.6 | 0.432 | 0.2692 | 0.6 |
| 84 | 21.22 | 13.4 | 0.273 | 0.2304 | 0.3 |
| 85 | 25.77 | 9.2 | 0.422 | 1.1697 | 0.1 |
| 86 | 26.03 | 9.0 | 0.448 | 1.0732 | 0.1 |
| 87 | 27.19 | 8.1 | 0.239 | 0.2677 | 0.1 |
| 88 | 27.35 | 8.0 | 0.398 | 0.2779 | 0.3 |
| 89 | 28.15 | 7.4 | 0.345 | 0.4600 | 0.1 |
| 90 | 28.34 | 7.3 | 0.265 | 0.6641 | 0.1 |
| 91 | 29.48 | 6.6 | 0.527 | 0.2897 | 0.4 |
| 92 | 29.94 | 6.3 | 0.670 | 0.2339 | 0.8 |
| 93 | 30.30 | 6.1 | 0.246 | 0.3177 | 0.1 |
| 94 | 30.39 | 6.0 | 0.302 | 0.3253 | 0.1 |
| 95 | 30.67 | 5.8 | 0.412 | 0.2324 | 0.3 |
| 96 | 30.90 | 5.7 | 0.594 | 0.2230 | 0.7 |
| 97 | 31.24 | 5.5 | 0.596 | 0.2393 | 0.6 |
| 98 | 31.47 | 5.4 | 0.625 | 0.2558 | 0.6 |
| 99 | 31.99 | 5.1 | 0.869 | 0.4346 | 0.6 |
| 100 | 32.31 | 5.0 | 0.769 | 0.5304 | 0.4 |
| 101 | 33.07 | 4.6 | 0.717 | 0.4296 | 0.4 |
| 102 | 33.32 | 4.5 | 0.490 | 0.5790 | 0.2 |
| 103 | 33.51 | 4.4 | 0.530 | 0.4668 | 0.2 |
| 104 | 33.69 | 4.3 | 0.478 | 0.4118 | 0.2 |
| 105 | 33.97 | 4.2 | 1.156 | 0.3558 | 1.2 |
| 106 | 34.55 | 4.0 | 0.555 | 0.5950 | 0.2 |
| 107 | 34.77 | 3.9 | 0.527 | 0.4930 | 0.2 |
| 108 | 34.96 | 3.8 | 0.511 | 0.4566 | 0.2 |
| 109 | 35.55 | 3.6 | 1.422 | 0.4978 | 1.3 |
| 110 | 35.88 | 3.4 | 1.353 | 0.5051 | 1.1 |
| 111 | 37.18 | 3.0 | 1.018 | 0.3357 | 0.7 |
| 112 | 37.56 | 2.9 | 0.749 | 0.3539 | 0.3 |
| 113 | 38.25 | 2.7 | 0.750 | 0.2583 | 0.4 |
| 114 | 38.67 | 2.6 | 1.257 | 0.2321 | 1.8 |

The heat capacity comes to 2.30 MJ/(m³ K), and the last column to 1.30 W/(m K). The mean mode moves at 0.57 km/s and has a width of 0.23 THz, against a mean spacing between branches of 39.35/114 = 0.35 THz. Weighted by the particle conductivity, the median speed is 2.88 km/s, the median lifetime 9.2 ps and the median mean free path 27 nm.

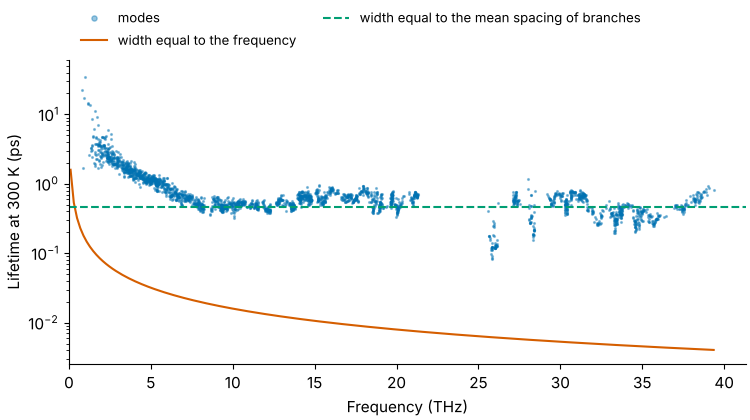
The lifetimes at 300 K of 2,500 modes of S1, picked at random from the mesh's distinct wave vectors. Modes below the dashed line overlap their neighbours, as do some above it where branches crowd. Below the solid line a mode would hardly oscillate, and none of those drawn lies there.

### The conductivity

Conductivities are in W/(m K). x, y and z are the Cartesian axes in which the conventional cell's unit vectors are a = (−1.000, 0.000, 0.000), b = (0.000, 1.000, 0.000), c = (0.189, 0.000, −0.982).

| T (K) | xx | yy | zz | yz | xz | xy | Mean as particles | Mean between branches | Mean in total | Width ÷ frequency, capped at 100%, mean by heat capacity |
| --- | --- | --- | --- | --- | --- | --- | --- | --- | --- | --- |
| 50 | 12.589 | 15.612 | 9.698 | 0.000 | −1.456 | 0.000 | 12.589 | 0.044 | 12.633 | 0.3% |
| 100 | 4.700 | 5.444 | 3.894 | 0.000 | −0.395 | 0.000 | 4.518 | 0.162 | 4.679 | 0.8% |
| 150 | 2.991 | 3.359 | 2.630 | 0.000 | −0.225 | 0.000 | 2.733 | 0.261 | 2.994 | 1.3% |
| 200 | 2.293 | 2.536 | 2.136 | 0.000 | −0.162 | 0.000 | 1.978 | 0.344 | 2.322 | 1.8% |
| 300 | 1.716 | 1.872 | 1.751 | 0.000 | −0.108 | 0.000 | 1.298 | 0.482 | 1.779 | 2.5% |
| 400 | 1.488 | 1.614 | 1.612 | 0.000 | −0.082 | 0.000 | 0.980 | 0.592 | 1.572 | 3.3% |
| 500 | 1.378 | 1.490 | 1.548 | 0.000 | −0.066 | 0.000 | 0.793 | 0.679 | 1.472 | 3.9% |
| 600 | 1.318 | 1.422 | 1.511 | 0.000 | −0.055 | 0.000 | 0.668 | 0.749 | 1.417 | 4.6% |
| 750 | 1.271 | 1.368 | 1.478 | 0.000 | −0.044 | 0.000 | 0.541 | 0.831 | 1.372 | 5.7% |
| 900 | 1.249 | 1.342 | 1.458 | 0.000 | −0.036 | 0.000 | 0.455 | 0.895 | 1.350 | 6.7% |

At 300 K the principal values are 1.62, 1.84 and 1.87, and the terms between branches give 27% of the mean. From 300 to 600 K the mean goes as T to the power −0.33, where particles with a classical heat capacity would give −1. The value at 50 K hangs on few modes, and is the least sure.

With the heat capacity C, the mean conductivity gives the diffusivity κ/C, which sets how fast a change of temperature spreads, and the effusivity √(κC), which sets how much heat a surface takes up.

| T (K) | κ (W/(m K)) | C (MJ/(m³ K)) | Diffusivity (mm²/s) | Effusivity (W √s/(m² K)) |
| --- | --- | --- | --- | --- |
| 100 | 4.68 | 0.951 | 4.92 | 2110 |
| 300 | 1.78 | 2.30 | 0.775 | 2020 |
| 600 | 1.42 | 3.11 | 0.455 | 2100 |

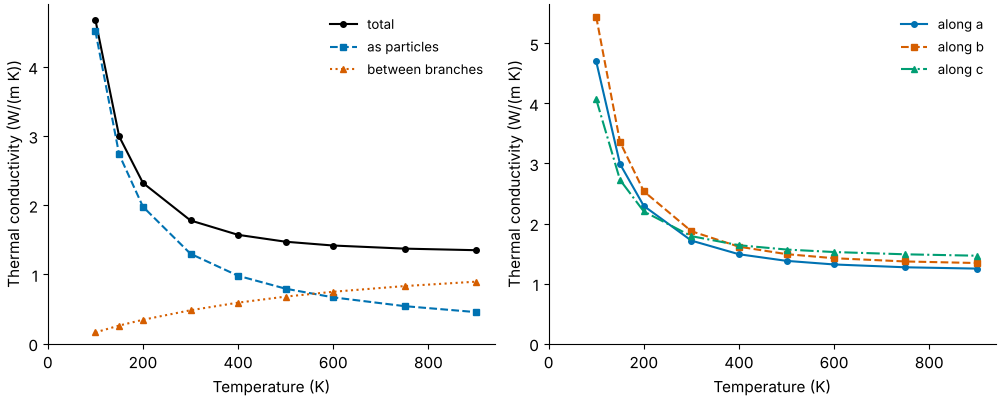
The lattice's thermal conductivity of S1, from the first run (on a mesh, with Lorentzian lines), as the mean over directions with its two parts (left), and in total along the conventional cell's axes (right).

### Which phonons carry it

| Frequency (THz) | Particle conductivity at 300 K (mW/(m K)) |
| --- | --- |
| 0.00 to 1.97 | 935.1 |
| 1.97 to 3.94 | 201.4 |
| 3.94 to 5.90 | 63.2 |
| 5.90 to 7.87 | 19.3 |
| 7.87 to 9.84 | 12.0 |
| 9.84 to 11.81 | 17.6 |
| 11.81 to 13.78 | 4.8 |
| 13.78 to 15.75 | 7.8 |
| 15.75 to 17.71 | 14.8 |
| 17.71 to 19.68 | 4.8 |
| 19.68 to 21.65 | 3.1 |
| 21.65 to 23.62 | 0.0 |
| 23.62 to 25.59 | 0.0 |
| 25.59 to 27.55 | 0.7 |
| 27.55 to 29.52 | 0.4 |
| 29.52 to 31.49 | 3.1 |
| 31.49 to 33.46 | 1.9 |
| 33.46 to 35.43 | 3.1 |
| 35.43 to 37.40 | 1.8 |
| 37.40 to 39.36 | 2.7 |

| Mean free path up to (nm) | Share of the particle conductivity |
| --- | --- |
| 0.24 | 0.9% |
| 0.48 | 3.7% |
| 0.96 | 9.6% |
| 1.9 | 16.4% |
| 3.9 | 25.4% |
| 7.7 | 34.4% |
| 15 | 42.0% |
| 31 | 51.1% |
| 62 | 73.0% |

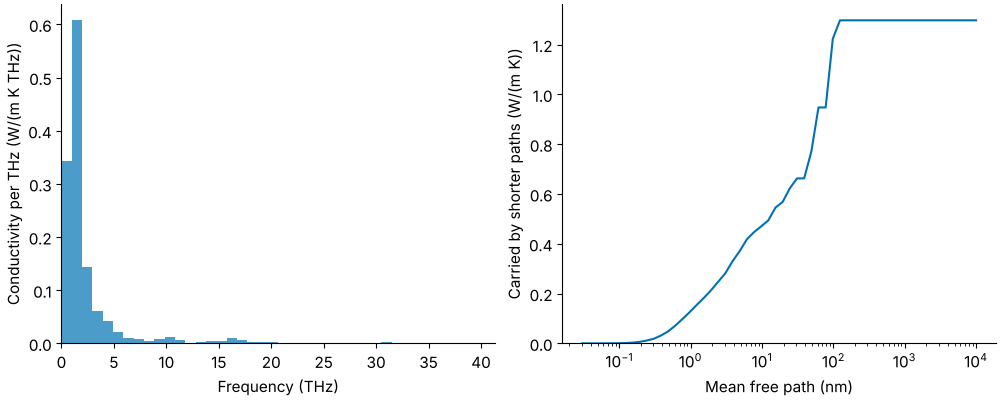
Which phonons of S1 carry the particle part of the conductivity at 300 K, by frequency (left) and accumulated over mean free path (right). Half of it comes from under 1.4 THz, and half from paths shorter than 27 nm.

Walls a distance L apart add a rate of about v/L to each mode. This is the mean conductivity with them, taking the terms between branches as unchanged, beside that of an isotopically pure crystal.

| T (K) | Large crystal | L = 10 nm | L = 30 nm | L = 100 nm | L = 1,000 nm | No isotopes |
| --- | --- | --- | --- | --- | --- | --- |
| 100 | 4.68 | 0.980 | 1.57 | 2.41 | 4.05 | 4.76 |
| 300 | 1.78 | 1.01 | 1.22 | 1.47 | 1.73 | 1.79 |
| 600 | 1.42 | 1.11 | 1.22 | 1.33 | 1.41 | 1.42 |

### Convergence

At 300 K, as means over directions in W/(m K):

| Run | Wave vectors | Range of the constants (Å) | As particles | Between branches | Total |
| --- | --- | --- | --- | --- | --- |
| Main | 120 | 4.89 | 1.298 | 0.482 | 1.779 |
| Coarser mesh | 48 | 4.89 | 0.957 | 0.452 | 1.408 |
| Coarser mesh and shorter range | 48 | 4.01 | 0.731 | 0.476 | 1.207 |

The bar below also uses the test against r²SCAN+rVV10 that was made for the thermal expansion, in which the potential's harmonic forces were 1.02 times DFT's, and its anharmonic ones 1.00 times.

The runs' differences give an error bar on the mean at 300 K. Where the finer mesh gives more, what a mesh misses is taken to go as its spacing. The particle part goes as the harmonic constants to the power 3.5, over the square of the cubic ones, and the coherence roughly as the root of the harmonic ones. Scaling each set to match DFT's forces gives the last two rows.

| Source | Arithmetic | Change (W/(m K)) |
| --- | --- | --- |
| Mesh, carried on to an endless one | (1.779 − 1.408)/(∛(120/48) − 1) | 1.039 |
| Range of the constants | 1.207 − 1.408 | −0.201 |
| The potential against DFT, in the particle part | 1.298 × (1.00²/1.02^3.5 − 1) | −0.087 |
| The potential against DFT, in the coherence | 0.482 × (1/√1.02 − 1) | −0.005 |

The root of the sum of their squares is 1.062 W/(m K).

A finite mesh misses the longest sound waves, and relaxation times treat collisions that keep the crystal momentum as if they resisted the flow. Both tend to make the value too low, and leaving out four-phonon scattering and defects makes it too high.

## The polymorph's values

At 300 K the mean is 1.8 ± 1.1 W/(m K). That bar is the mean's alone, and covers the mesh and the range of the third-order constants, and the potential's difference from DFT. It doesn't cover the harmonic supercell's size, four-phonon scattering, the shift of frequencies with temperature or defects, which may matter more.

At 300 K S1 conducts 1.72, 1.87 and 1.79 W/(m K) along its conventional axes a, b and c. Half of its particle part comes from mean free paths under 27 nm, and grains of 30 nm would bring the mean down to 1.22 W/(m K).

A screw axis or glide plane pairs bands on the zone's faces. Where the mesh has points there, their heat can be counted as coherence, so that share may be too high and the particle part too low. The total is hardly affected, but the figures for grains and free paths rest on the particle part. In S1 a coarser mesh changes the value at 300 K by −21%, so it isn't converged to better than that. With the force constants interpolated between the supercell's own wave vectors, S1 has imaginary modes down to 0.33i THz, which are left out of any sum that meets them. At q = (−2/31, −2/31, −3/31) in the conventional cell's reciprocal axes, interpolation gives 0.33i THz, and a supercell that holds that wave vector gives 0.51 THz. So that mode is an artefact of the interpolation. False softness tends to overstate the atoms' thermal motion, and makes other values that hang on the lowest modes less sure. For Zn in S1 44% of the rms force isn't harmonic at 600 K, so that element's motion is rough from there. No separate long-range electric term is added to the phonons, so the splitting of longitudinal from transverse optical modes is missing at Γ and rough near it. The values are for a perfect crystal, and assume that the phase survives at each temperature.


